# Adsorption of small molecules: Be3V3Cu2IO12, polymorph S1

The nominal charges in Be3V3Cu2IO12 are Be +2, V +5, Cu +2, I -1 and O -2.

## Set-up

The slabs are cut from polymorph S1, as DFT relaxed it. Its indices are those of the surface energies.

The adsorption energy is E = E_both − E_slab − E_molecule, which is negative where the molecule binds. It bears on how the crystal takes to air, and on its use as a sensor or a catalyst.

The face is (110), on its best cut. It is the upper side of the (110) slab, whose other side differs and isn't searched. It is in a slab of 84 atoms whose surface cell is 9.22 by 11.08 Å at 90.0°, with one molecule in it. The sites are searched in PET-MAD, an open machine-learned potential trained on r²SCAN, with the D3 dispersion correction added. In each try the molecule is turned at random, lowered at a random place until it touches, and relaxed together with 15 of the slab's atoms. Those over 4 Å under the top are held. So are the magnetic atoms and their nearest neighbours, out to 1.15 times each one's shortest distance, where PET-OMat had relaxed them, since PET-MAD has no spin. Any binding to them is therefore unsure, in either direction. Water is also started split, as OH and H. A molecule counts as split if its own bonds have changed. After each try the molecule is taken away and the face relaxed again. If that lies over 0.05 eV under the clean face, the molecule has also set off a change of the face, and E_slab is the changed face's energy. A try doesn't count if it gains over 6 eV, if it only swaps an H with the slab, or if the molecule or a piece of it ends over 4.5 Å from the slab.

## The search

PET-MAD returned −644.1697 eV for the clean slab, and the following for the molecules alone.

| Molecule | Energy (eV) | Bonds (Å) |
| --- | --- | --- |
| H₂O | −15.3019 | O–H 0.96, O–H 0.96 |
| CO₂ | −24.7570 | C–O 1.16, C–O 1.16 |
| CO | −16.0395 | O–C 1.13 |
| NH₃ | −20.7768 | N–H 1.01, N–H 1.01, N–H 1.01 |

### H₂O

The contacts are the shortest distance from each of the molecule's elements to the slab, and name the molecule's atom first. The height is its mean above the face's outermost atom.

| Started | Ended | Energy (eV) | E_slab (eV) | Adsorption energy (eV) | Its bonds (Å) | Closest contacts (Å) | Height (Å) | Face's largest move (Å) | Counts |
| --- | --- | --- | --- | --- | --- | --- | --- | --- | --- |
| whole | whole | −660.4662 | −644.1697 | −0.995 | O–H 0.96, O–H 0.97 | O–Be 1.75, H–Be 2.28 | −1.70 | 0.32 | yes |
| whole | whole | −660.4660 | −644.1697 | −0.994 | O–H 0.96, O–H 0.97 | O–Be 1.74, H–Be 2.28 | −1.69 | 0.31 | yes |
| whole | whole | −660.4178 | −644.1697 | −0.946 | O–H 0.96, O–H 0.97 | O–Be 1.75, H–O 2.14 | −1.72 | 0.31 | yes |
| whole | whole | −660.3792 | −644.1697 | −0.908 | O–H 0.96, O–H 0.96 | O–Be 1.75, H–Be 2.25 | −0.30 | 0.32 | yes |
| split | whole | −660.3753 | −644.1697 | −0.904 | O–H 0.97, O–H 0.97 | H–O 1.86, O–Cu 2.10 | −1.96 | 0.12 | yes |
| whole | whole | −660.2252 | −644.1697 | −0.754 | O–H 0.96, O–H 0.99 | H–O 1.73, O–Cu 2.15 | −0.28 | 0.51 | yes |
| split | whole | −660.1759 | −644.1697 | −0.704 | O–H 0.96, O–H 1.00 | H–O 1.61, O–Cu 2.10 | −0.36 | 0.74 | yes |
| split | split | −659.9109 | −644.1697 | −0.439 | O–H 0.95 | H–O 0.97, O–Be 1.52 | −1.55 | 0.54 | yes |
| split | split | −659.9080 | −644.1697 | −0.436 | O–H 0.97 | H–O 1.00, O–Be 1.59 | −1.43 | 1.36 | yes |
| whole | whole | −659.8546 | −644.1697 | −0.383 | O–H 0.96, O–H 0.96 | H–O 2.24, O–O 3.20 | 0.30 | 0.13 | yes |
| whole | whole | −659.8289 | −644.1697 | −0.357 | O–H 0.96, O–H 0.97 | H–O 1.96, O–O 2.93 | 1.50 | 0.13 | yes |
| whole | whole | −659.7879 | −644.1697 | −0.316 | O–H 0.96, O–H 0.97 | H–O 1.97, O–O 2.93 | 2.08 | 0.05 | yes |
| whole | whole | −659.7707 | −644.1697 | −0.299 | O–H 0.96, O–H 0.96 | H–O 2.54, O–O 2.93 | −0.80 | 0.06 | yes |
| whole | whole | −659.7588 | −644.1697 | −0.287 | O–H 0.96, O–H 0.97 | H–O 1.91, O–O 2.87 | 0.96 | 0.23 | yes |
| split | split | −659.7571 | −644.1697 | −0.285 | O–H 0.96 | H–O 0.96, O–Be 1.57 | −3.03 | 0.54 | yes |
| whole | whole | −659.7015 | −644.1697 | −0.230 | O–H 0.96, O–H 0.96 | H–O 2.04, O–O 2.96 | −0.51 | 0.10 | yes |
| whole | whole | −659.6432 | −644.1697 | −0.172 | O–H 0.96, O–H 0.96 | H–I 3.30, O–I 3.77 | 3.20 | 0.13 | yes |
| whole | whole | −659.6429 | −644.1697 | −0.171 | O–H 0.96, O–H 0.96 | H–I 3.32, O–I 3.92 | 3.30 | 0.14 | yes |
| whole | whole | −659.6347 | −644.1697 | −0.163 | O–H 0.96, O–H 0.96 | H–I 3.11, O–I 4.01 | 3.30 | 0.02 | yes |
| split | split | −659.5090 | −644.1697 | −0.037 | O–H 0.96 | H–O 0.98, O–Cu 1.90 | −1.54 | 0.87 | yes |
| split | split | −659.4720 | −644.1697 | 0.000 | O–H 0.95 | H–O 0.97, O–Be 1.54 | −0.59 | 0.65 | yes |
| split | split | −657.6308 | −644.1697 | 1.841 | O–H 0.97 | H–O 0.98, O–I 2.14 | 0.03 | 0.37 | yes |
| split | split | −657.6212 | −644.1697 | 1.850 | O–H 0.97 | H–O 0.97, O–I 2.09 | −0.27 | 0.34 | yes, though still falling |
| split | split | −657.4290 | −644.1697 | 2.043 | O–H 0.97 | H–O 0.97, O–O 1.47 | −1.42 | 0.34 | yes |
| split | split | −657.3246 | −644.1697 | 2.147 | O–H 0.98 | H–Cu 1.62, O–I 2.05 | 0.00 | 0.66 | yes |
| split | split | −656.4983 | −644.1697 | 2.973 | O–H 0.97 | H–O 0.99, O–O 2.30 | −1.90 | 0.20 | yes, though still falling |
| split | split | −656.4484 | −644.1697 | 3.023 | O–H 0.96 | H–I 1.65, O–V 2.00 | −0.46 | 0.45 | yes |
| split | split | −656.1545 | −644.1697 | 3.317 | O–H 0.97 | H–I 1.63, O–I 2.20 | 1.27 | 0.14 | yes |

### CO₂

| Started | Ended | Energy (eV) | E_slab (eV) | Adsorption energy (eV) | Its bonds (Å) | Closest contacts (Å) | Height (Å) | Face's largest move (Å) | Counts |
| --- | --- | --- | --- | --- | --- | --- | --- | --- | --- |
| whole | whole | −669.4471 | −644.1697 | −0.520 | C–O 1.15, C–O 1.17 | O–Cu 2.49, C–O 3.14 | −0.11 | 0.13 | yes |
| whole | whole | −669.4460 | −644.1697 | −0.519 | C–O 1.15, C–O 1.17 | O–Be 2.15, C–Be 2.97 | −0.65 | 0.15 | yes |
| whole | whole | −669.4272 | −644.1697 | −0.500 | C–O 1.16, C–O 1.16 | O–Be 2.37, C–O 2.85 | −1.27 | 0.10 | yes |
| whole | whole | −669.3403 | −644.1697 | −0.414 | C–O 1.15, C–O 1.17 | O–Be 2.31, C–O 2.87 | 0.09 | 0.12 | yes |
| whole | whole | −669.3396 | −644.1697 | −0.413 | C–O 1.16, C–O 1.16 | O–Cu 2.36, C–O 3.17 | −0.57 | 0.08 | yes |
| whole | whole | −669.3386 | −644.1697 | −0.412 | C–O 1.15, C–O 1.17 | O–Be 2.49, C–Be 3.01 | −0.18 | 0.16 | yes |
| whole | whole | −669.2884 | −644.1697 | −0.362 | C–O 1.16, C–O 1.16 | O–O 3.09, C–O 3.22 | −0.64 | 0.06 | yes |
| whole | whole | −669.2804 | −644.1697 | −0.354 | C–O 1.16, C–O 1.16 | C–O 2.86, O–O 2.95 | 1.30 | 0.10 | yes |
| whole | whole | −669.2782 | −644.1697 | −0.352 | C–O 1.16, C–O 1.16 | C–O 2.86, O–O 3.09 | 1.84 | 0.16 | yes |
| whole | whole | −669.2741 | −644.1697 | −0.347 | C–O 1.16, C–O 1.16 | C–O 2.87, O–O 3.06 | 2.46 | 0.03 | yes |
| whole | whole | −669.2735 | −644.1697 | −0.347 | C–O 1.16, C–O 1.16 | C–O 2.91, O–O 3.12 | 1.86 | 0.17 | yes |
| whole | whole | −669.1811 | −644.1697 | −0.254 | C–O 1.16, C–O 1.16 | C–I 3.64, O–I 3.70 | 3.32 | 0.09 | yes |
| whole | whole | −669.1672 | −644.1697 | −0.241 | C–O 1.16, C–O 1.16 | O–I 3.75, C–I 3.92 | 3.73 | 0.08 | yes |
| whole | whole | −669.1583 | −644.1697 | −0.232 | C–O 1.16, C–O 1.16 | C–I 3.71, O–I 3.73 | 3.46 | 0.04 | yes |

### CO

| Started | Ended | Energy (eV) | E_slab (eV) | Adsorption energy (eV) | Its bonds (Å) | Closest contacts (Å) | Height (Å) | Face's largest move (Å) | Counts |
| --- | --- | --- | --- | --- | --- | --- | --- | --- | --- |
| whole | whole | −660.9558 | −644.1697 | −0.747 | O–C 1.12 | C–Cu 1.92, O–Cu 3.05 | −0.95 | 0.09 | yes |
| whole | whole | −660.9548 | −644.1697 | −0.746 | O–C 1.12 | C–Cu 1.92, O–Cu 3.05 | −0.98 | 0.08 | yes |
| whole | whole | −660.8594 | −644.1697 | −0.650 | O–C 1.13 | C–Cu 1.95, O–Cu 2.99 | 0.21 | 0.71 | yes |
| whole | whole | −660.5201 | −644.1697 | −0.311 | O–C 1.12 | C–Be 2.50, O–O 3.43 | −1.11 | 0.15 | yes |
| whole | whole | −660.4645 | −644.1697 | −0.255 | O–C 1.13 | C–O 3.25, O–O 3.36 | 0.40 | 0.08 | yes |
| whole | whole | −660.4392 | −644.1697 | −0.230 | O–C 1.13 | C–O 3.36, O–O 3.38 | −0.08 | 0.06 | yes |
| whole | whole | −660.4280 | −644.1697 | −0.219 | O–C 1.13 | O–Be 3.17, C–O 3.42 | 0.24 | 0.05 | yes |
| whole | whole | −660.4194 | −644.1697 | −0.210 | O–C 1.13 | O–Be 3.03, C–O 3.04 | −0.45 | 0.01 | yes |
| whole | whole | −660.4119 | −644.1697 | −0.203 | O–C 1.13 | C–O 3.00, O–O 3.16 | 1.17 | 0.10 | yes |
| whole | whole | −660.3973 | −644.1697 | −0.188 | O–C 1.12 | C–O 3.08, O–O 3.19 | 2.47 | 0.08 | yes |
| whole | whole | −660.3645 | −644.1697 | −0.155 | O–C 1.13 | C–O 3.26, O–O 3.40 | 2.02 | 0.04 | yes |
| whole | whole | −660.3436 | −644.1697 | −0.134 | O–C 1.12 | C–I 4.02, O–I 4.08 | 3.77 | 0.04 | yes |
| whole | whole | −660.3366 | −644.1697 | −0.127 | O–C 1.12 | O–I 3.67, C–I 3.67 | 3.27 | 0.09 | yes |
| whole | whole | −660.3334 | −644.1697 | −0.124 | O–C 1.12 | O–I 3.78, C–I 4.03 | 3.55 | 0.12 | yes |

### NH₃

| Started | Ended | Energy (eV) | E_slab (eV) | Adsorption energy (eV) | Its bonds (Å) | Closest contacts (Å) | Height (Å) | Face's largest move (Å) | Counts |
| --- | --- | --- | --- | --- | --- | --- | --- | --- | --- |
| whole | whole | −666.2538 | −644.1697 | −1.307 | N–H 1.01, N–H 1.02, N–H 1.02 | N–Be 1.78, H–Be 2.31 | −1.35 | 0.76 | yes |
| whole | whole | −666.2053 | −644.1697 | −1.259 | N–H 1.01, N–H 1.01, N–H 1.02 | N–Cu 2.06, H–O 2.47 | −1.63 | 0.12 | yes |
| whole | whole | −666.1929 | −644.1697 | −1.246 | N–H 1.01, N–H 1.01, N–H 1.02 | N–Be 1.80, H–Be 2.35 | −0.15 | 0.35 | yes |
| whole | whole | −666.1907 | −644.1697 | −1.244 | N–H 1.01, N–H 1.01, N–H 1.01 | N–Be 1.80, H–Be 2.35 | −0.12 | 0.35 | yes |
| whole | whole | −666.1136 | −644.1697 | −1.167 | N–H 1.01, N–H 1.01, N–H 1.01 | N–Cu 2.03, H–Cu 2.54 | −1.11 | 0.19 | yes |
| whole | whole | −665.9380 | −644.1697 | −0.991 | N–H 1.01, N–H 1.01, N–H 1.02 | H–O 1.97, N–Cu 2.09 | −0.18 | 0.63 | yes |
| whole | whole | −665.3329 | −644.1697 | −0.386 | N–H 1.01, N–H 1.01, N–H 1.02 | H–O 2.12, N–O 3.13 | 1.57 | 0.07 | yes |
| whole | whole | −665.2865 | −644.1697 | −0.340 | N–H 1.01, N–H 1.01, N–H 1.01 | H–O 2.17, N–O 3.08 | 1.43 | 0.22 | yes |
| whole | whole | −665.2455 | −644.1697 | −0.299 | N–H 1.01, N–H 1.01, N–H 1.01 | H–O 2.29, N–O 3.21 | −1.06 | 0.15 | yes |
| whole | whole | −665.2318 | −644.1697 | −0.285 | N–H 1.01, N–H 1.01, N–H 1.01 | H–O 2.78, N–O 3.29 | 2.38 | 0.13 | yes |
| whole | whole | −665.2168 | −644.1697 | −0.270 | N–H 1.01, N–H 1.01, N–H 1.01 | H–O 2.32, N–O 3.24 | −0.54 | 0.06 | yes |
| whole | whole | −665.1340 | −644.1697 | −0.188 | N–H 1.01, N–H 1.01, N–H 1.01 | H–I 3.18, N–I 4.17 | 3.76 | 0.06 | yes |
| whole | whole | −665.1330 | −644.1697 | −0.186 | N–H 1.01, N–H 1.01, N–H 1.01 | H–I 3.44, N–I 3.92 | 3.67 | 0.11 | yes |
| whole | whole | −665.1193 | −644.1697 | −0.173 | N–H 1.01, N–H 1.01, N–H 1.01 | N–I 3.35, H–I 3.62 | 3.07 | 0.24 | yes |

For the most strongly bound try, NH₃, E = −666.2538 − (−644.1697) − (−20.7768) = −1.307 eV. The whole search took 12 minutes on a machine with 60 CPU cores.

## Result

| Molecule | PET-MAD (eV) | Closest contacts (Å) |
| --- | --- | --- |
| NH₃ | −1.31 | N–Be 1.78, H–Be 2.31 |
| H₂O | −0.99 | O–Be 1.75, H–Be 2.28 |
| CO | −0.75 | C–Cu 1.92, O–Cu 3.05 |
| CO₂ | −0.52 | O–Cu 2.49, C–O 3.14 |
| H₂O, split | −0.44 | H–O 0.97, O–Be 1.52 |

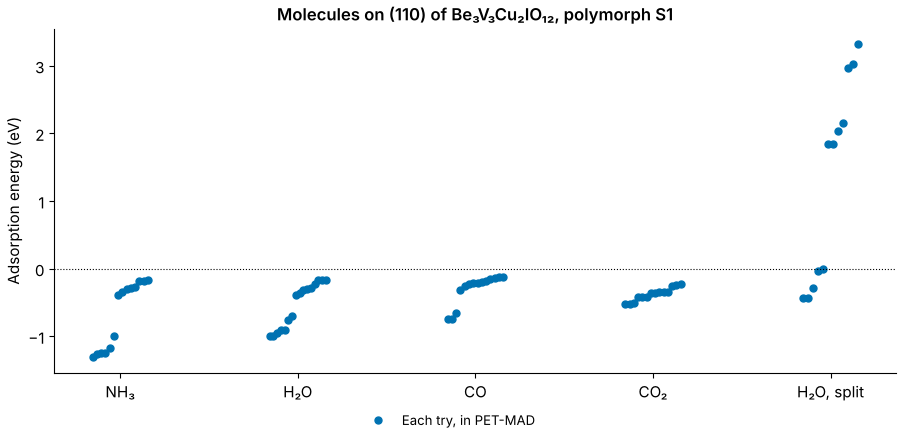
The adsorption energy at the end of each try that counts. Below zero the molecule is bound.

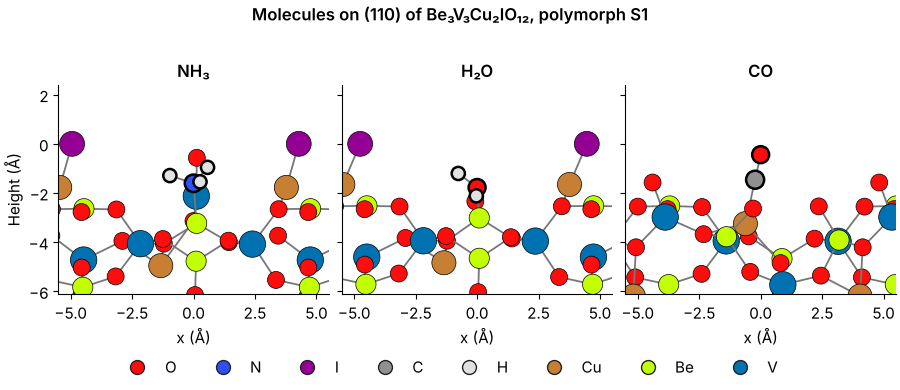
The geometries of the most strongly bound molecules in PET-MAD, seen along y, with a slice of the slab 7.2 Å deep. The molecule's atoms have heavy outlines and are drawn in front, and heights are from the face's outermost atom, which can lie outside the slice.

## Limits

These are static energies at 0 K for one molecule in each cell, with no zero-point energy or entropy. No barrier to splitting was calculated, and a search from random starts can miss the lowest site. Molecules with a spin, such as O₂, were left out, as PET-MAD has none. CO₂ was only started straight, and its lowest try stayed nearly so. Bent and bonded to the face, it might bind far more strongly. No try has a value in DFT, so these have no error bar.

## Warnings and later runs

These are from the report's output for this calculation, and apply here too.

PET-MAD usually overbinds CO₂. On other faces, DFT bound it more weakly in 95% of 257 checks, by a median of 0.15 eV, or 28%.
